# The search for the structures of NiH2BrN

The nominal charges in NiH2BrN are Ni +2, H +1, Br -1 and N -3. A search relaxed 34471 starts, in cells of up to 60 atoms, and found 2540 distinct states, numbered from the lowest. These energies come from a learned interatomic potential, not from DFT, and are for static structures at zero pressure. They are in meV per atom above the lowest state. A structure is given by its space group, its conventional cell in Å and degrees, and one atom of each site, with its Wyckoff position and fractional coordinates. Wave vectors and meshes refer to the primitive cell that was calculated, which isn't always the one printed. An atom's neighbours are those within 1.2 times the distance of its nearest, with each distance scaled by the two atoms' covalent radii, and any within the sum of those radii.

## The course of the search

Of the states, 11 lie within 5 meV/atom of the lowest, 13 within 10, 199 within 25, 897 within 50 and 2149 within 100. After the first search, 3 more lineages each began from starts of their own, and then all were merged. Before the merger the first search ended at +11.2 meV/atom, and the others at +11.2, +11.2 and +0.5. No start reached the lowest state directly: it came from changing or reordering another, so a lower state may well exist. Within 50 meV/atom of it, starts reached 897 states, 603 of them only once and 89 twice. By the Chao1 estimate about 2017 more in that range were missed.

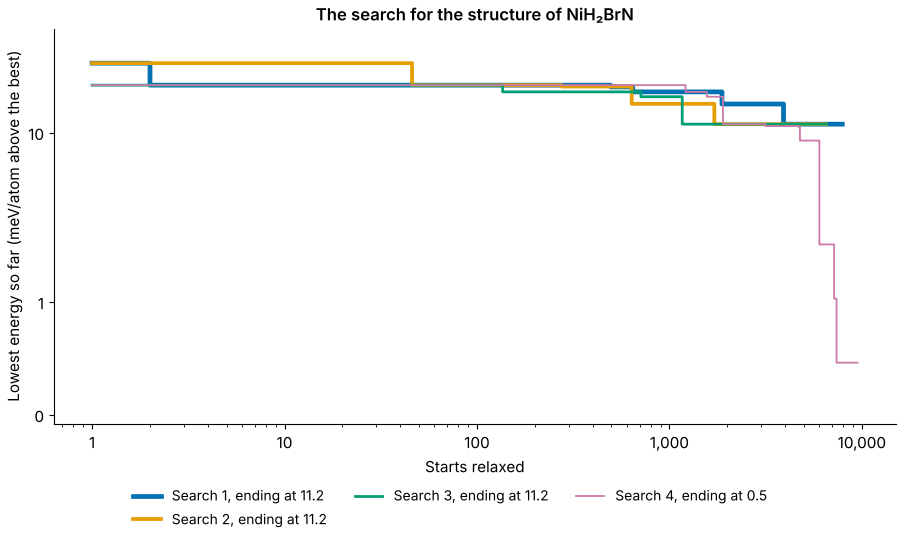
The lowest energy against the number of starts in 4 independent searches, which ended at 11.2, 11.2, 11.2 and 0.5 meV/atom above the lowest state. They were then merged, and 3,960 more starts, not shown, lowered it by 0.5 meV/atom. The energy axis is linear up to 1 meV/atom and logarithmic above.

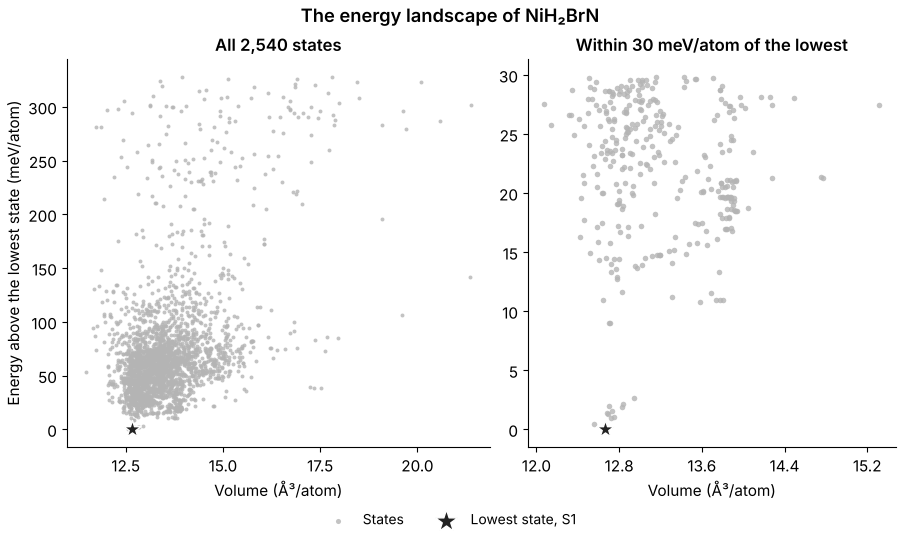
The energy and volume of the 2,540 states that the search relaxed fully, of which 321 lie within 30 meV/atom of the lowest. The lowest, S1, has space group C2 and 12.66 Å³/atom. Only the lower starts were followed to the end, so high states are under-counted.

## The low-lying structures

S1, with 20 atoms in the cell that was calculated:
C2; a 14.182, b 3.750, c 11.743, α 90.0, β 125.8, γ 90.0
Ni 4c 0.745 0.757 0.884
Ni 4c 0.744 0.469 0.632
H 4c 0.370 0.261 0.278
H 4c 0.596 0.398 0.869
H 4c 0.577 0.638 0.644
H 4c 0.374 0.740 0.032
Br 4c 0.624 0.973 0.450
Br 4c 0.865 0.965 0.811
N 4c 0.335 0.544 0.052
N 4c 0.653 0.506 0.710
Ni has 4 or 6 Br/N at 1.88–2.61 Å; H has 1 N at 1.02 Å.
Volume 12.66 Å³/atom. Energy 0.0 meV/atom.
By those neighbours, the Ni polyhedra share corners and edges with one another and form sheets; the H polyhedra share corners with one another and form isolated groups. All the bonds between cations and anions together form sheets.

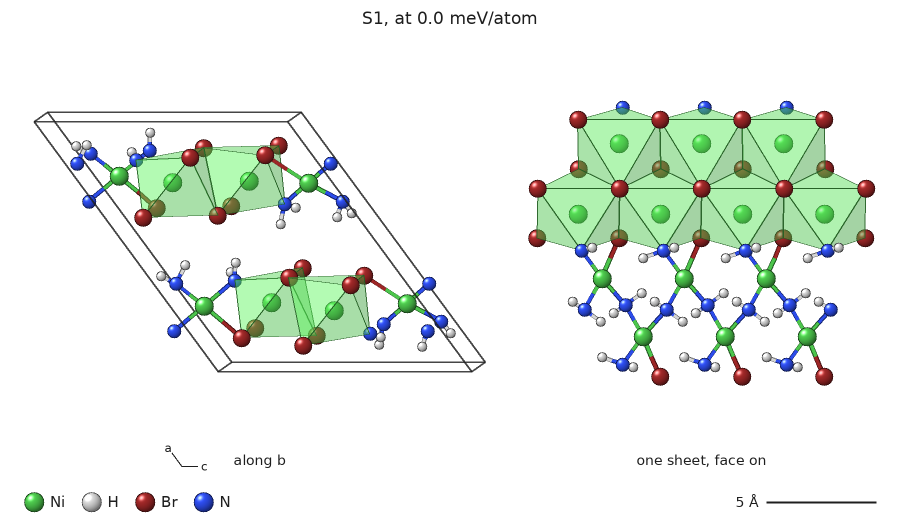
S1, at 0.0 meV/atom, seen along b (left) and as one sheet, face on (right), with its conventional cell outlined. Polyhedra are drawn round Ni where four to nine neighbours enclose it.

S2, with 20 atoms in the cell that was calculated:
P1; a 3.767, b 6.176, c 10.917, α 81.3, β 89.9, γ 89.8
Ni 0.492 0.868 0.107
Ni 0.993 0.092 0.882
Ni 0.794 0.617 0.360
Ni 0.295 0.343 0.630
H 0.498 0.992 0.758
H 0.831 0.205 0.083
H 0.334 0.755 0.906
H 0.626 0.013 0.299
H 0.998 0.730 0.999
H 0.994 0.969 0.232
H 0.496 0.230 0.991
H 0.132 0.948 0.690
Br 0.291 0.717 0.502
Br 0.296 0.510 0.212
Br 0.795 0.451 0.777
Br 0.794 0.243 0.487
N 0.198 0.835 0.967
N 0.750 0.902 0.253
N 0.697 0.125 0.022
N 0.254 0.058 0.737
Ni has 4 or 6 Br/N at 1.88–2.63 Å; H has 1 N at 1.02 Å.
Volume 12.56 Å³/atom. Energy +0.5 meV/atom.
By those neighbours, the Ni polyhedra share corners and edges with one another and form sheets; the H polyhedra share corners with one another and form isolated groups. All the bonds between cations and anions together form sheets.

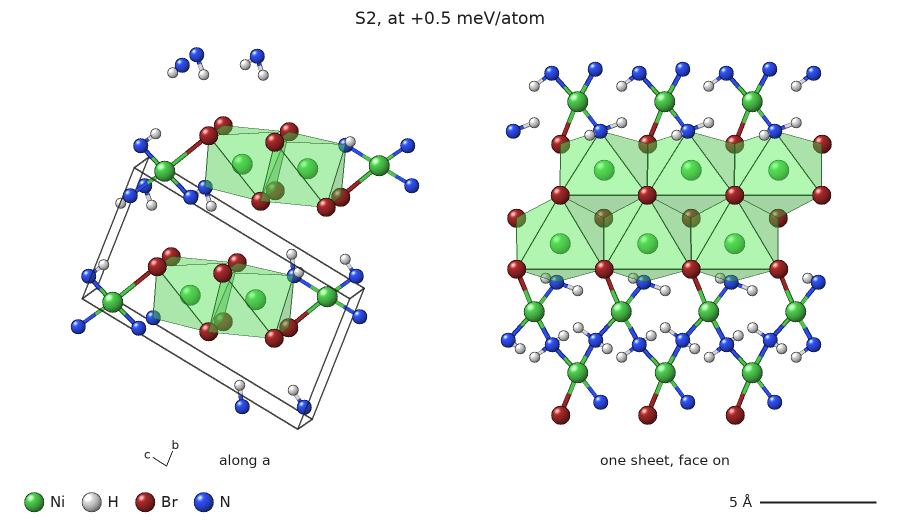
S2, at +0.5 meV/atom, seen along a (left) and as one sheet, face on (right), with its conventional cell outlined. Polyhedra are drawn round Ni where four to nine neighbours enclose it.

S3, with 40 atoms in the cell that was calculated:
P1; a 3.740, b 11.824, c 11.883, α 104.5, β 90.9, γ 90.4
Ni 0.232 0.127 0.004
Ni 0.746 0.393 0.519
Ni 0.984 0.370 0.999
Ni 0.027 0.143 0.521
Ni 0.244 0.615 0.506
Ni 0.236 0.889 0.018
Ni 0.521 0.864 0.502
Ni 0.492 0.646 0.021
H 0.684 0.844 0.151
H 0.608 0.489 0.361
H 0.303 0.057 0.187
H 0.335 0.691 0.336
H 0.778 0.589 0.639
H 0.189 0.207 0.832
H 0.264 0.418 0.387
H 0.296 0.810 0.189
H 0.239 0.342 0.637
H 0.783 0.980 0.912
H 0.124 0.520 0.666
H 0.797 0.171 0.867
H 0.673 0.038 0.117
H 0.722 0.667 0.386
H 0.142 0.959 0.836
H 0.860 0.314 0.688
Br 0.012 0.936 0.386
Br 0.487 0.306 0.121
Br 0.525 0.206 0.400
Br 0.984 0.573 0.138
Br 0.489 0.442 0.883
Br 0.031 0.801 0.623
Br 0.989 0.709 0.900
Br 0.530 0.072 0.637
N 0.403 0.036 0.105
N 0.031 0.210 0.902
N 0.461 0.474 0.427
N 0.993 0.307 0.612
N 0.971 0.533 0.599
N 0.478 0.700 0.412
N 0.054 0.981 0.919
N 0.448 0.806 0.118
Ni has 4 or 6 Br/N at 1.88–2.63 Å; H has 1 N at 1.02 Å.
Volume 12.72 Å³/atom. Energy +1.0 meV/atom.
By those neighbours, the Ni polyhedra share corners and edges with one another and form sheets; the H polyhedra share corners with one another and form isolated groups. All the bonds between cations and anions together form sheets.

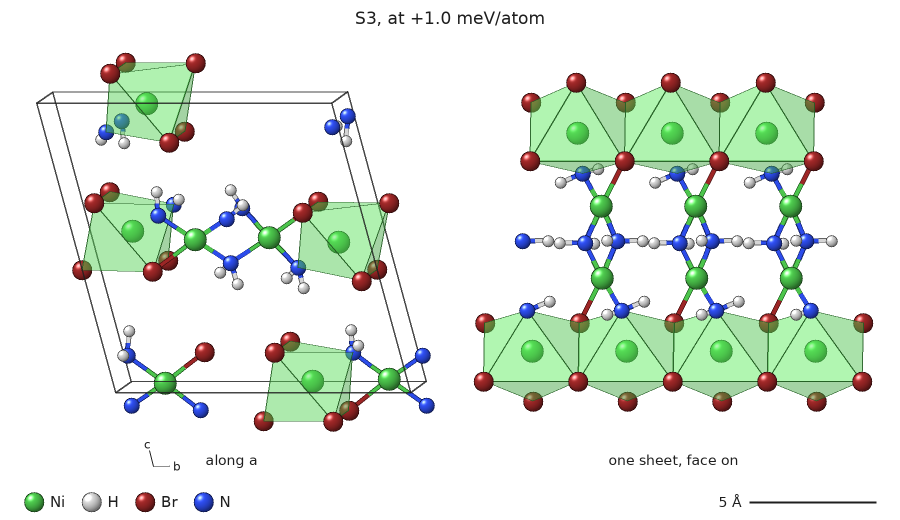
S3, at +1.0 meV/atom, seen along a (left) and as one sheet, face on (right), with its conventional cell outlined. Polyhedra are drawn round Ni where four to nine neighbours enclose it.

S4, with 20 atoms in the cell that was calculated:
P-1; a 3.736, b 7.544, c 9.335, α 88.8, β 81.4, γ 78.6
Ni 2i 0.515 0.109 0.373
Ni 2i 0.267 0.347 0.125
H 2i 0.797 0.980 0.816
H 2i 0.567 0.778 0.370
H 2i 0.623 0.023 0.115
H 2i 0.859 0.124 0.582
Br 2i 0.861 0.314 0.932
Br 2i 0.677 0.398 0.315
N 2i 0.595 0.117 0.570
N 2i 0.404 0.093 0.183
Ni has 4 or 6 Br/N at 1.88–2.61 Å; H has 1 N at 1.02 Å.
Volume 12.75 Å³/atom. Energy +1.0 meV/atom.
By those neighbours, the Ni polyhedra share corners and edges with one another and form sheets; the H polyhedra share corners with one another and form isolated groups. All the bonds between cations and anions together form sheets.

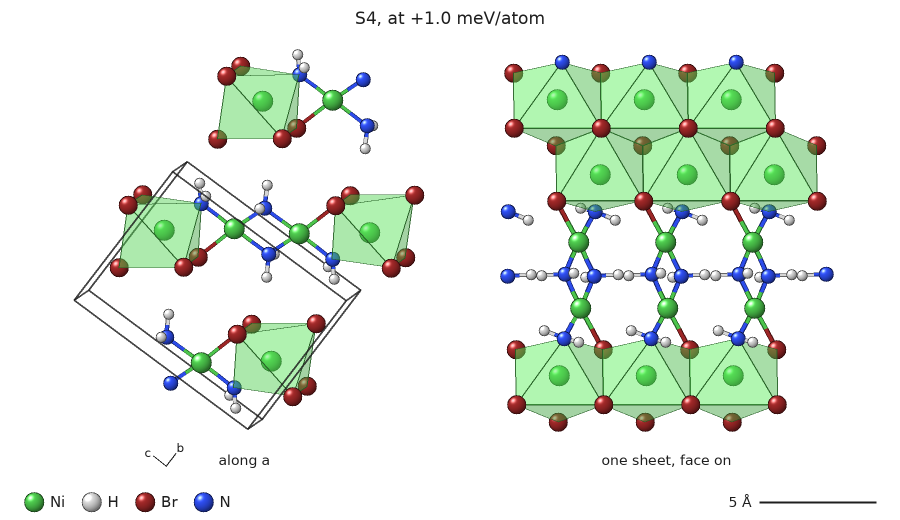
S4, at +1.0 meV/atom, seen along a (left) and as one sheet, face on (right), with its conventional cell outlined. Polyhedra are drawn round Ni where four to nine neighbours enclose it.

S5, with 40 atoms in the cell that was calculated:
P1; a 3.743, b 11.825, c 12.754, α 65.3, β 82.6, γ 89.6
Ni 0.831 0.182 0.990
Ni 0.085 0.359 0.487
Ni 0.080 0.425 0.998
Ni 0.804 0.110 0.481
Ni 0.581 0.580 0.495
Ni 0.828 0.946 0.981
Ni 0.295 0.831 0.494
Ni 0.577 0.701 0.980
H 0.457 0.926 0.845
H 0.153 0.425 0.645
H 0.829 0.143 0.809
H 0.401 0.630 0.663
H 0.118 0.579 0.366
H 0.212 0.200 0.123
H 0.509 0.360 0.617
H 0.862 0.894 0.811
H 0.646 0.332 0.370
H 0.220 0.015 0.090
H 0.788 0.515 0.337
H 0.805 0.226 0.163
H 0.430 0.111 0.884
H 0.042 0.609 0.614
H 0.818 0.982 0.161
H 0.048 0.316 0.317
Br 0.747 0.879 0.608
Br 0.643 0.386 0.869
Br 0.246 0.147 0.608
Br 0.139 0.652 0.867
Br 0.516 0.468 0.118
Br 0.844 0.790 0.374
Br 0.022 0.743 0.101
Br 0.357 0.068 0.361
N 0.697 0.109 0.892
N 0.991 0.245 0.091
N 0.328 0.423 0.577
N 0.881 0.292 0.394
N 0.904 0.516 0.405
N 0.297 0.649 0.587
N 0.955 0.019 0.079
N 0.674 0.881 0.881
Ni has 4 or 6 Br/N at 1.88–2.65 Å; H has 1 N at 1.02 Å.
Volume 12.69 Å³/atom. Energy +1.3 meV/atom.
By those neighbours, the Ni polyhedra share corners and edges with one another and form sheets; the H polyhedra share corners with one another and form isolated groups. All the bonds between cations and anions together form sheets.

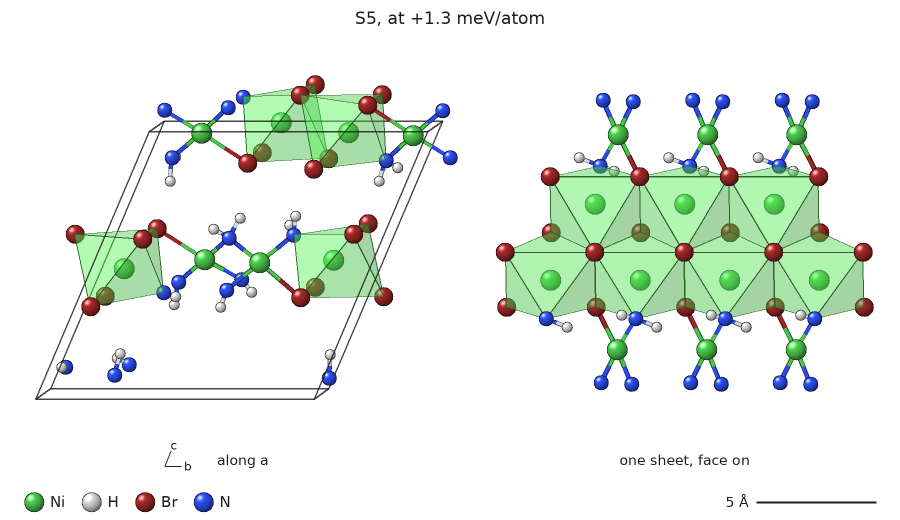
S5, at +1.3 meV/atom, seen along a (left) and as one sheet, face on (right), with its conventional cell outlined. Polyhedra are drawn round Ni where four to nine neighbours enclose it.

S6, with 60 atoms in the cell that was calculated:
P1; a 3.752, b 11.785, c 17.565, α 79.9, β 84.1, γ 89.5
Ni 0.584 0.222 0.674
Ni 0.084 0.446 0.675
Ni 0.289 0.970 0.675
Ni 0.787 0.698 0.677
Ni 0.720 0.487 0.342
Ni 0.727 0.726 0.347
Ni 0.477 0.242 0.336
Ni 0.982 0.971 0.347
Ni 0.423 0.938 0.003
Ni 0.922 0.162 0.006
Ni 0.129 0.688 0.004
Ni 0.633 0.413 0.010
H 0.122 0.784 0.436
H 0.116 0.053 0.901
H 0.733 0.577 0.462
H 0.352 0.842 0.892
H 0.127 0.586 0.414
H 0.119 0.162 0.599
H 0.616 0.408 0.592
H 0.723 0.826 0.460
H 0.390 0.223 0.084
H 0.288 0.336 0.570
H 0.521 0.047 0.107
H 0.507 0.126 0.563
H 0.871 0.975 0.087
H 0.328 0.432 0.252
H 0.312 0.626 0.278
H 0.749 0.252 0.120
H 0.549 0.507 0.752
H 0.700 0.639 0.227
H 0.689 0.332 0.778
H 0.731 0.396 0.226
H 0.038 0.259 0.756
H 0.962 0.878 0.926
H 0.448 0.125 0.921
H 0.905 0.540 0.787
Br 0.830 0.897 0.595
Br 0.745 0.044 0.759
Br 0.323 0.624 0.593
Br 0.251 0.771 0.757
Br 0.031 0.166 0.255
Br 0.932 0.316 0.421
Br 0.526 0.896 0.266
Br 0.433 0.052 0.423
Br 0.670 0.609 0.927
Br 0.586 0.761 0.085
Br 0.170 0.340 0.925
Br 0.097 0.487 0.091
N 0.861 0.588 0.407
N 0.357 0.128 0.615
N 0.237 0.073 0.947
N 0.802 0.540 0.736
N 0.685 0.028 0.061
N 0.553 0.396 0.274
N 0.403 0.356 0.617
N 0.900 0.819 0.413
N 0.849 0.312 0.731
N 0.199 0.844 0.943
N 0.580 0.625 0.283
N 0.644 0.255 0.068
Ni has 4 or 6 Br/N at 1.87–2.64 Å; H has 1 N at 1.02 Å.
Volume 12.68 Å³/atom. Energy +1.4 meV/atom.
By those neighbours, the Ni polyhedra share corners and edges with one another and form sheets; the H polyhedra share corners with one another and form isolated groups. All the bonds between cations and anions together form sheets.

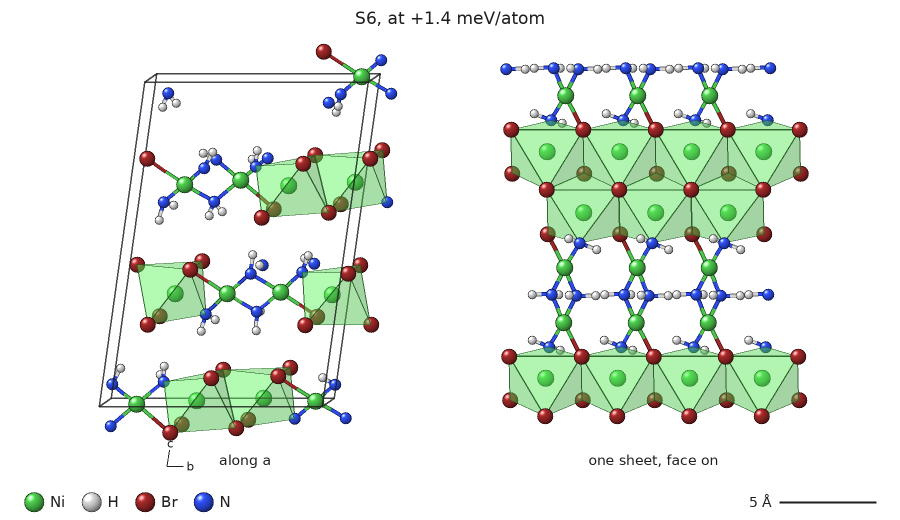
S6, at +1.4 meV/atom, seen along a (left) and as one sheet, face on (right), with its conventional cell outlined. Polyhedra are drawn round Ni where four to nine neighbours enclose it.

S7, with 20 atoms in the cell that was calculated:
P1; a 3.748, b 7.514, c 9.392, α 88.3, β 83.2, γ 75.7
Ni 0.692 0.882 0.121
Ni 0.756 0.116 0.879
Ni 0.437 0.645 0.369
Ni 0.013 0.354 0.632
H 0.982 0.021 0.630
H 0.508 0.218 0.132
H 0.245 0.849 0.939
H 0.124 0.967 0.286
H 0.932 0.780 0.867
H 0.469 0.977 0.370
H 0.200 0.146 0.059
H 0.326 0.031 0.714
Br 0.866 0.694 0.557
Br 0.016 0.578 0.184
Br 0.434 0.420 0.816
Br 0.583 0.305 0.444
N 0.966 0.875 0.936
N 0.388 0.899 0.300
N 0.478 0.122 0.063
N 0.061 0.100 0.701
Ni has 4 or 6 Br/N at 1.88–2.62 Å; H has 1 N at 1.02 Å.
Volume 12.73 Å³/atom. Energy +1.6 meV/atom.
By those neighbours, the Ni polyhedra share corners and edges with one another and form sheets; the H polyhedra share corners with one another and form isolated groups. All the bonds between cations and anions together form sheets.

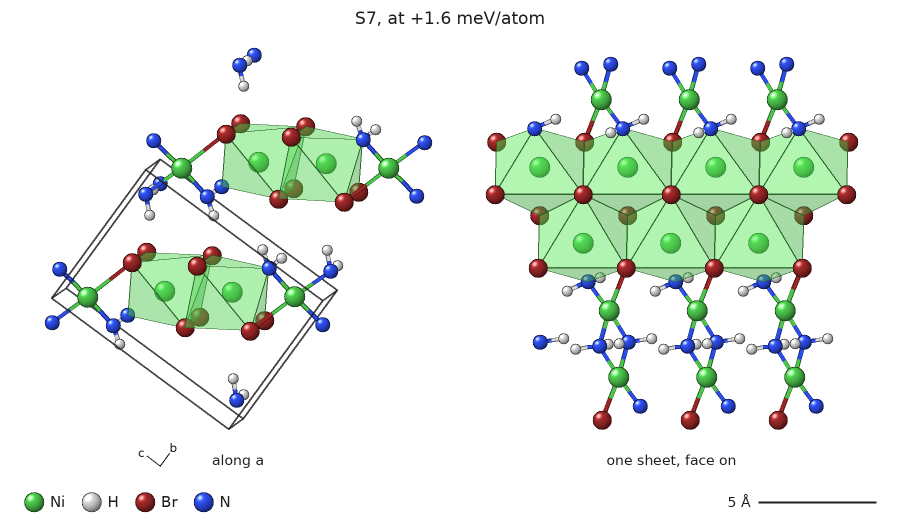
S7, at +1.6 meV/atom, seen along a (left) and as one sheet, face on (right), with its conventional cell outlined. Polyhedra are drawn round Ni where four to nine neighbours enclose it.

S8, with 40 atoms in the cell that was calculated:
P1; a 3.743, b 11.885, c 12.860, α 64.7, β 82.9, γ 88.7
Ni 0.570 0.817 0.014
Ni 0.363 0.651 0.510
Ni 0.337 0.576 0.002
Ni 0.599 0.891 0.521
Ni 0.351 0.414 0.502
Ni 0.583 0.053 0.021
Ni 0.092 0.170 0.504
Ni 0.845 0.298 0.019
H 0.582 0.104 0.189
H 0.970 0.587 0.399
H 0.961 0.880 0.126
H 0.359 0.364 0.335
H 0.768 0.483 0.603
H 0.604 0.777 0.840
H 0.374 0.612 0.330
H 0.983 0.073 0.149
H 0.332 0.691 0.683
H 0.548 0.017 0.843
H 0.378 0.450 0.681
H 0.196 0.802 0.878
H 0.556 0.856 0.194
H 0.957 0.395 0.373
H 0.161 0.984 0.923
H 0.740 0.666 0.645
Br 0.651 0.120 0.392
Br 0.778 0.612 0.130
Br 0.158 0.855 0.393
Br 0.285 0.347 0.131
Br 0.898 0.533 0.883
Br 0.535 0.209 0.625
Br 0.402 0.258 0.898
Br 0.038 0.934 0.640
N 0.697 0.888 0.113
N 0.418 0.756 0.911
N 0.235 0.580 0.411
N 0.518 0.711 0.612
N 0.498 0.487 0.597
N 0.179 0.350 0.406
N 0.432 0.980 0.927
N 0.759 0.118 0.117
Ni has 4 or 6 Br/N at 1.88–2.64 Å; H has 1 N at 1.02 Å.
Volume 12.82 Å³/atom. Energy +1.9 meV/atom.
By those neighbours, the Ni polyhedra share corners and edges with one another and form sheets; the H polyhedra share corners with one another and form isolated groups. All the bonds between cations and anions together form sheets.

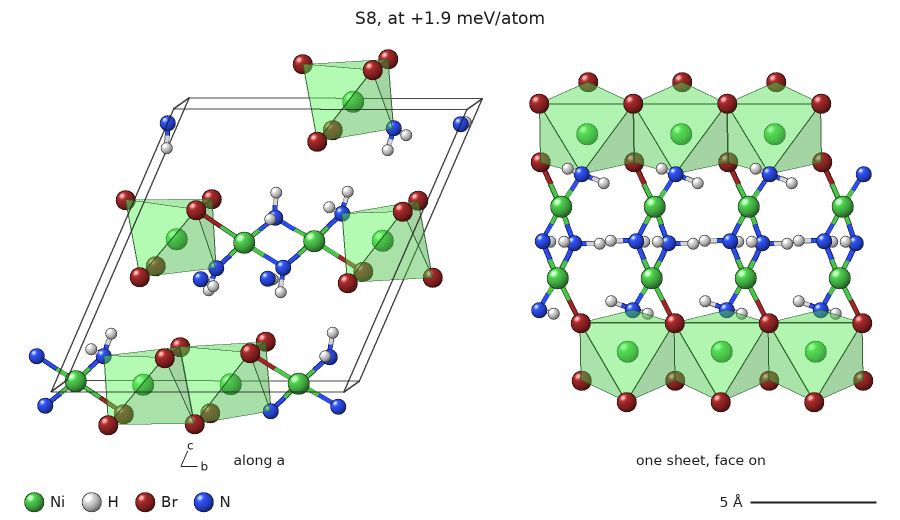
S8, at +1.9 meV/atom, seen along a (left) and as one sheet, face on (right), with its conventional cell outlined. Polyhedra are drawn round Ni where four to nine neighbours enclose it.

S9, with 40 atoms in the cell that was calculated:
P1; a 3.754, b 11.811, c 12.361, α 68.0, β 88.9, γ 89.1
Ni 0.161 0.884 0.989
Ni 0.141 0.120 0.485
Ni 0.907 0.637 0.991
Ni 0.432 0.371 0.486
Ni 0.641 0.895 0.488
Ni 0.181 0.125 0.987
Ni 0.933 0.641 0.490
Ni 0.427 0.374 0.981
H 0.620 0.257 0.853
H 0.985 0.922 0.640
H 0.265 0.077 0.812
H 0.755 0.705 0.656
H 0.157 0.005 0.362
H 0.090 0.691 0.159
H 0.645 0.012 0.610
H 0.234 0.318 0.815
H 0.646 0.243 0.374
H 0.734 0.966 0.095
H 0.497 0.094 0.331
H 0.708 0.755 0.118
H 0.623 0.040 0.890
H 0.131 0.767 0.603
H 0.105 0.931 0.165
H 0.277 0.309 0.319
Br 0.427 0.501 0.609
Br 0.398 0.784 0.864
Br 0.933 0.226 0.612
Br 0.916 0.516 0.863
Br 0.418 0.495 0.110
Br 0.443 0.787 0.364
Br 0.929 0.227 0.109
Br 0.934 0.512 0.367
N 0.351 0.039 0.896
N 0.946 0.737 0.087
N 0.848 0.981 0.572
N 0.399 0.264 0.397
N 0.355 0.035 0.399
N 0.887 0.749 0.579
N 0.004 0.969 0.083
N 0.384 0.273 0.887
Ni has 4 or 6 Br/N at 1.88–2.67 Å; H has 1 N at 1.02 Å.
Volume 12.71 Å³/atom. Energy +1.9 meV/atom.
By those neighbours, the Ni polyhedra share corners and edges with one another and form sheets; the H polyhedra share corners with one another and form isolated groups. All the bonds between cations and anions together form sheets.

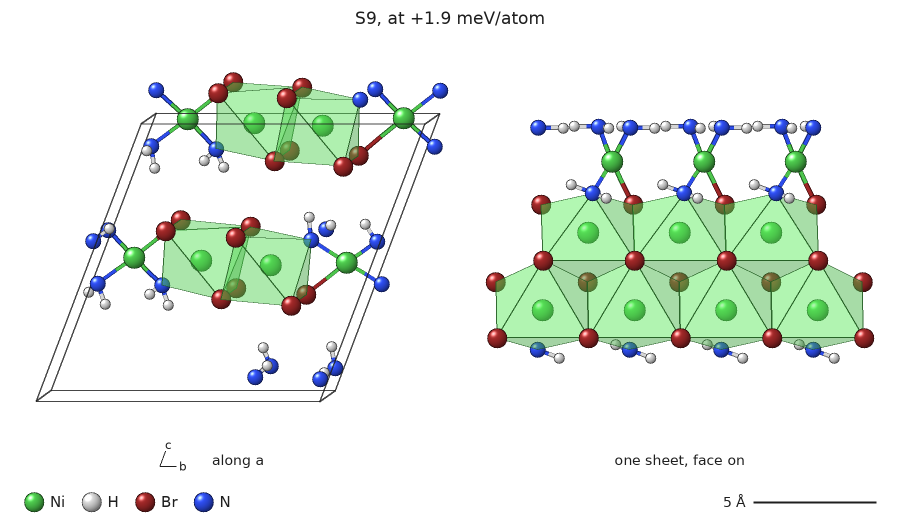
S9, at +1.9 meV/atom, seen along a (left) and as one sheet, face on (right), with its conventional cell outlined. Polyhedra are drawn round Ni where four to nine neighbours enclose it.

S10, with 20 atoms in the cell that was calculated:
P-1; a 3.753, b 6.208, c 11.177, α 99.3, β 91.2, γ 92.3
Ni 2i 0.017 0.880 0.880
Ni 2i 0.264 0.641 0.633
H 2i 0.523 0.992 0.245
H 2i 0.086 0.278 0.927
H 2i 0.552 0.827 0.031
H 2i 0.096 0.030 0.691
Br 2i 0.754 0.735 0.492
Br 2i 0.771 0.531 0.777
N 2i 0.823 0.847 0.033
N 2i 0.236 0.929 0.735
Ni has 4 or 6 Br/N at 1.88–2.65 Å; H has 1 N at 1.02 Å.
Volume 12.84 Å³/atom. Energy +2.2 meV/atom.
By those neighbours, the Ni polyhedra share corners and edges with one another and form sheets; the H polyhedra share corners with one another and form isolated groups. All the bonds between cations and anions together form sheets.

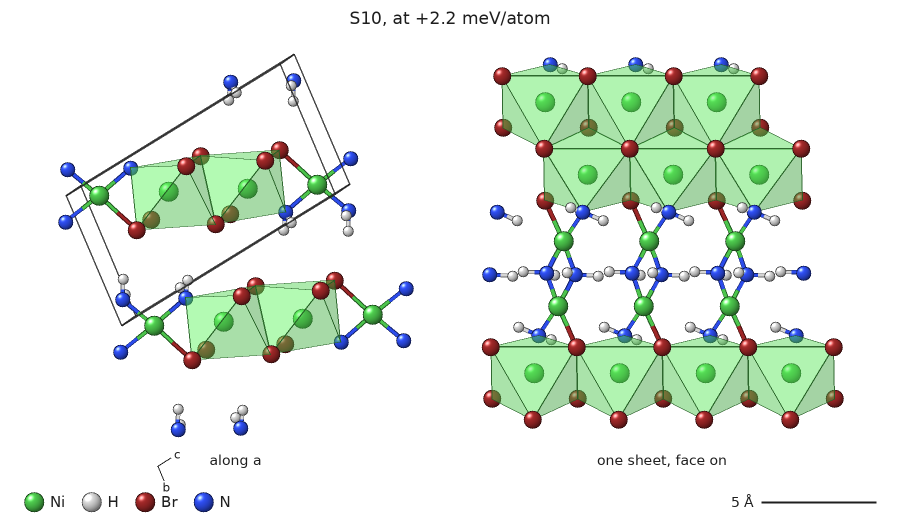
S10, at +2.2 meV/atom, seen along a (left) and as one sheet, face on (right), with its conventional cell outlined. Polyhedra are drawn round Ni where four to nine neighbours enclose it.

S11, with 20 atoms in the cell that was calculated:
P-1; a 3.761, b 6.555, c 10.679, α 83.1, β 89.4, γ 82.0
Ni 2i 0.468 0.377 0.618
Ni 2i 0.218 0.137 0.865
H 2i 0.047 0.516 0.254
H 2i 0.368 0.757 0.589
H 2i 0.974 0.328 0.466
H 2i 0.310 0.510 0.821
Br 2i 0.703 0.223 0.016
Br 2i 0.738 0.037 0.710
N 2i 0.701 0.355 0.460
N 2i 0.207 0.412 0.768
Ni has 4 or 6 Br/N at 1.88–2.66 Å; H has 1 N at 1.02 Å.
Volume 12.94 Å³/atom. Energy +2.6 meV/atom.
By those neighbours, the Ni polyhedra share corners and edges with one another and form sheets; the H polyhedra share corners with one another and form isolated groups. All the bonds between cations and anions together form sheets.

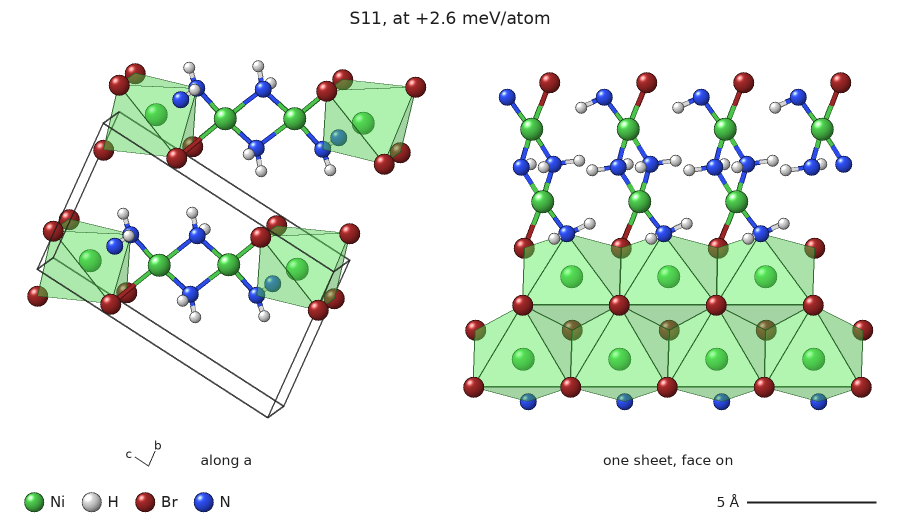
S11, at +2.6 meV/atom, seen along a (left) and as one sheet, face on (right), with its conventional cell outlined. Polyhedra are drawn round Ni where four to nine neighbours enclose it.

S12, with 20 atoms in the cell that was calculated:
P1; a 3.841, b 5.631, c 11.777, α 89.8, β 89.6, γ 86.4
Ni 0.789 0.986 0.250
Ni 0.284 0.015 0.750
Ni 0.040 0.002 0.500
Ni 0.034 0.998 0.000
H 0.844 0.283 0.662
H 0.833 0.655 0.119
H 0.844 0.283 0.839
H 0.240 0.725 0.337
H 0.226 0.345 0.880
H 0.862 0.654 0.380
H 0.218 0.708 0.160
H 0.225 0.348 0.620
Br 0.548 0.762 0.604
Br 0.521 0.236 0.105
Br 0.545 0.760 0.894
Br 0.533 0.243 0.395
N 0.076 0.205 0.865
N 0.005 0.798 0.365
N 0.989 0.791 0.134
N 0.077 0.207 0.635
Ni has 4 or 6 Br/N at 1.88–2.69 Å; H has 1 N at 1.02 Å.
Volume 12.71 Å³/atom. Energy +9.0 meV/atom.
By those neighbours, the Ni polyhedra share corners and edges with one another and form sheets; the H polyhedra share corners with one another and form isolated groups. All the bonds between cations and anions together form sheets.

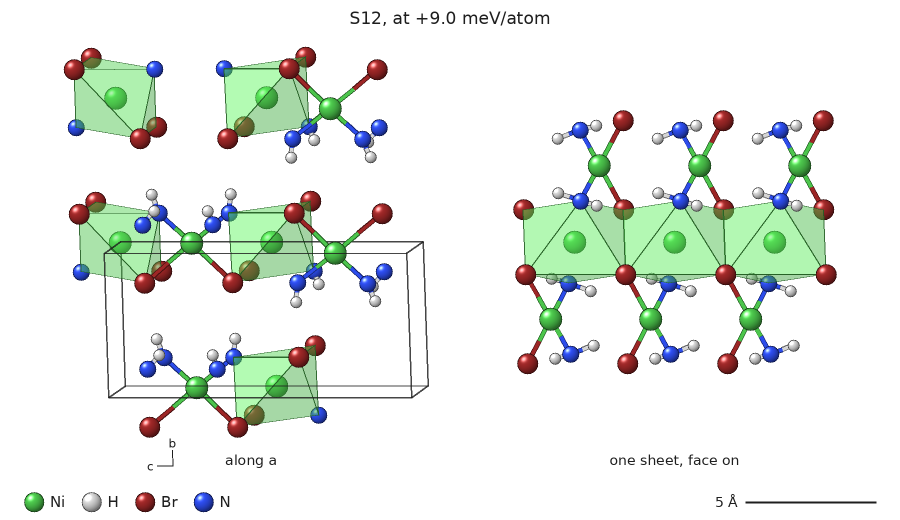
S12, at +9.0 meV/atom, seen along a (left) and as one sheet, face on (right), with its conventional cell outlined. Polyhedra are drawn round Ni where four to nine neighbours enclose it.

S13, with 20 atoms in the cell that was calculated:
P1; a 3.842, b 5.631, c 11.761, α 89.8, β 89.9, γ 86.4
Ni 0.243 0.041 0.245
Ni 0.748 0.013 0.745
Ni 0.977 0.014 0.495
Ni 0.014 0.040 0.995
H 0.157 0.721 0.657
H 0.223 0.376 0.116
H 0.215 0.766 0.832
H 0.777 0.289 0.332
H 0.845 0.685 0.877
H 0.148 0.369 0.376
H 0.833 0.332 0.156
H 0.766 0.679 0.617
Br 0.464 0.255 0.599
Br 0.526 0.799 0.100
Br 0.507 0.279 0.889
Br 0.484 0.776 0.390
N 0.978 0.833 0.861
N 0.013 0.222 0.360
N 0.058 0.244 0.130
N 0.932 0.810 0.631
Ni has 4 or 6 Br/N at 1.88–2.69 Å; H has 1 N at 1.02 Å.
Volume 12.70 Å³/atom. Energy +9.0 meV/atom.
By those neighbours, the Ni polyhedra share corners and edges with one another and form sheets; the H polyhedra share corners with one another and form isolated groups. All the bonds between cations and anions together form sheets.

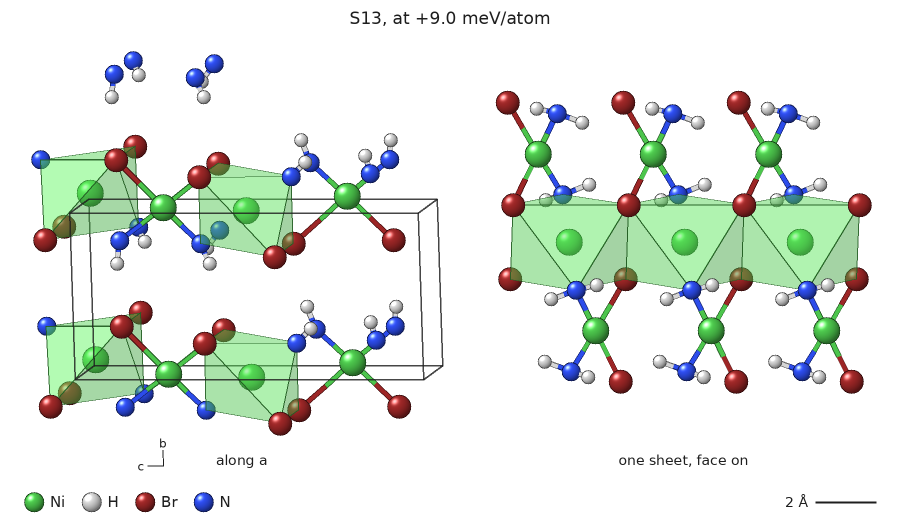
S13, at +9.0 meV/atom, seen along a (left) and as one sheet, face on (right), with its conventional cell outlined. Polyhedra are drawn round Ni where four to nine neighbours enclose it.

S14, with 20 atoms in the cell that was calculated:
P-1; a 6.479, b 6.669, c 7.072, α 62.8, β 89.9, γ 90.0
Ni 2i 0.454 0.500 0.750
Ni 1f 0.500 0.000 0.500
Ni 1d 0.500 0.000 0.000
H 2i 0.288 0.295 0.518
H 2i 0.712 0.295 0.017
H 2i 0.232 0.720 0.201
H 2i 0.768 0.720 0.699
Br 2i 0.797 0.219 0.437
Br 2i 0.203 0.219 0.938
N 2i 0.352 0.725 0.105
N 2i 0.648 0.725 0.604
Ni has 4 Br/N at 1.87–2.37 Å; H has 1 N at 1.02 Å.
Volume 13.59 Å³/atom. Energy +10.8 meV/atom.
By those neighbours, the Ni polyhedra share edges with one another and form chains; the H polyhedra share corners with one another and form isolated groups. All the bonds between cations and anions together form chains.

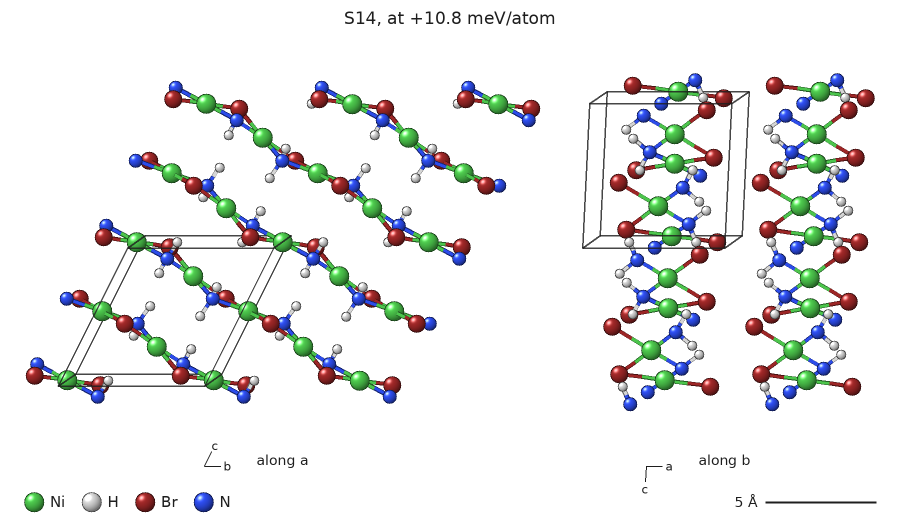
S14, at +10.8 meV/atom, seen along a (left) and along b (right), with its conventional cell outlined.

S15, with 20 atoms in the cell that was calculated:
C2/c; a 7.343, b 6.513, c 11.606, α 90.0, β 95.8, γ 90.0
Ni 4e 0.000 0.454 0.750
Ni 4b 0.000 0.500 0.000
H 8f 0.193 0.319 0.152
H 8f 0.012 0.219 0.357
Br 8f 0.073 0.793 0.112
N 8f 0.944 0.354 0.360
Ni has 4 Br/N at 1.86–2.37 Å; H has 1 N at 1.02 Å.
Volume 13.81 Å³/atom. Energy +10.9 meV/atom.
By those neighbours, the Ni polyhedra share edges with one another and form chains; the H polyhedra share corners with one another and form isolated groups. All the bonds between cations and anions together form chains.

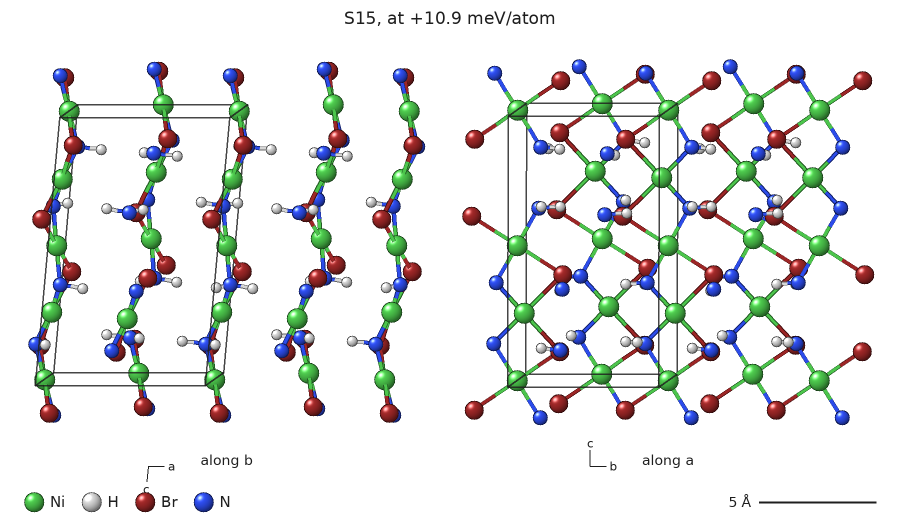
S15, at +10.9 meV/atom, seen along b (left) and along a (right), with its conventional cell outlined.

S16, with 20 atoms in the cell that was calculated:
P-1; a 4.771, b 5.037, c 11.606, α 85.7, β 85.7, γ 83.1
Ni 2i 0.452 0.544 0.750
Ni 1h 0.500 0.500 0.500
Ni 1e 0.500 0.500 0.000
H 2i 0.530 0.863 0.349
H 2i 0.883 0.495 0.848
H 2i 0.237 0.797 0.143
H 2i 0.789 0.225 0.644
Br 2i 0.870 0.273 0.389
Br 2i 0.287 0.862 0.888
N 2i 0.297 0.597 0.140
N 2i 0.582 0.298 0.640
Ni has 4 Br/N at 1.86–2.37 Å; H has 1 N at 1.02 Å.
Volume 13.78 Å³/atom. Energy +10.9 meV/atom.
By those neighbours, the Ni polyhedra share edges with one another and form chains; the H polyhedra share corners with one another and form isolated groups. All the bonds between cations and anions together form chains.

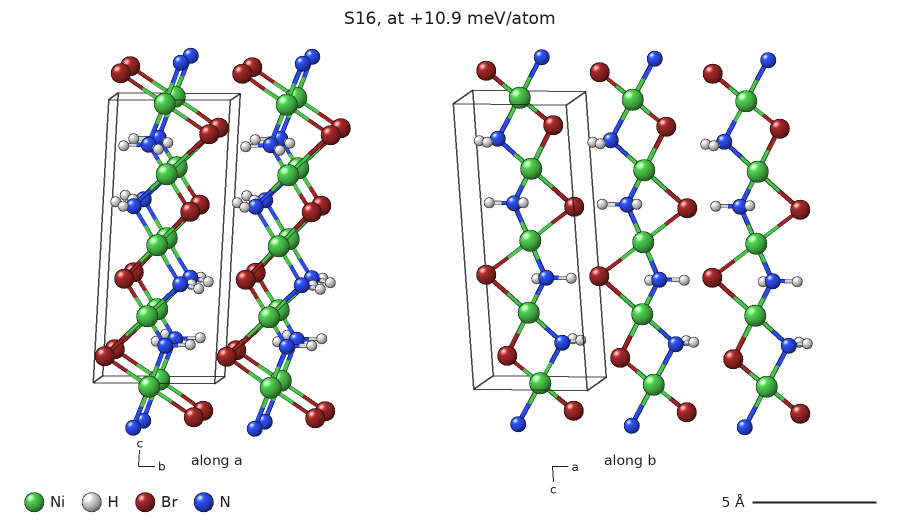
S16, at +10.9 meV/atom, seen along a (left) and along b (right), with its conventional cell outlined.

S17, with 40 atoms in the cell that was calculated:
P1; a 3.761, b 11.808, c 11.892, α 101.9, β 98.7, γ 96.0
Ni 0.184 0.858 0.000
Ni 0.933 0.604 0.483
Ni 0.924 0.612 0.003
Ni 0.325 0.851 0.476
Ni 0.352 0.387 0.496
Ni 0.091 0.088 0.975
Ni 0.954 0.134 0.488
Ni 0.337 0.333 0.972
H 0.371 0.146 0.820
H 0.892 0.506 0.643
H 0.112 0.923 0.812
H 0.279 0.289 0.662
H 0.791 0.404 0.358
H 0.887 0.800 0.151
H 0.567 0.583 0.634
H 0.963 0.178 0.806
H 0.385 0.649 0.363
H 0.777 0.976 0.098
H 0.132 0.474 0.326
H 0.294 0.767 0.169
H 0.518 0.974 0.885
H 0.896 0.328 0.623
H 0.191 0.024 0.164
H 0.999 0.682 0.310
Br 0.484 0.058 0.604
Br 0.385 0.688 0.884
Br 0.862 0.790 0.601
Br 0.795 0.415 0.861
Br 0.467 0.530 0.117
Br 0.422 0.192 0.361
Br 0.874 0.255 0.089
Br 0.794 0.924 0.358
N 0.254 0.955 0.894
N 0.076 0.766 0.107
N 0.694 0.525 0.584
N 0.170 0.688 0.387
N 0.021 0.461 0.396
N 0.104 0.294 0.589
N 0.036 0.993 0.083
N 0.185 0.179 0.867
Ni has 4 or 6 Br/N at 1.88–2.66 Å; H has 1 N at 1.01–1.02 Å.
Volume 12.64 Å³/atom. Energy +10.9 meV/atom.
By those neighbours, the Ni polyhedra share corners and edges with one another and form sheets; the H polyhedra share corners with one another and form isolated groups. All the bonds between cations and anions together form sheets.

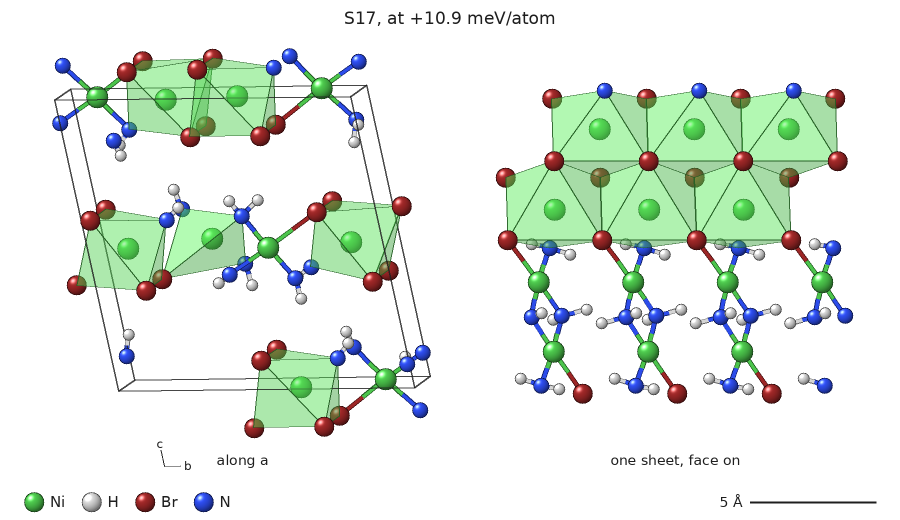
S17, at +10.9 meV/atom, seen along a (left) and as one sheet, face on (right), with its conventional cell outlined. Polyhedra are drawn round Ni where four to nine neighbours enclose it.

S18, with 20 atoms in the cell that was calculated:
P1; a 4.609, b 5.216, c 11.580, α 86.1, β 85.2, γ 82.7
Ni 0.484 0.534 0.756
Ni 0.591 0.455 0.258
Ni 0.537 0.494 0.007
Ni 0.539 0.495 0.507
H 0.143 0.528 0.162
H 0.475 0.144 0.655
H 0.265 0.786 0.364
H 0.931 0.462 0.853
H 0.604 0.845 0.359
H 0.786 0.189 0.864
H 0.813 0.205 0.651
H 0.288 0.800 0.150
Br 0.739 0.139 0.120
Br 0.158 0.727 0.618
Br 0.919 0.263 0.396
Br 0.334 0.849 0.894
N 0.474 0.699 0.368
N 0.737 0.385 0.867
N 0.604 0.291 0.646
N 0.337 0.605 0.148
Ni has 4 Br/N at 1.86–2.38 Å; H has 1 N at 1.02 Å.
Volume 13.73 Å³/atom. Energy +10.9 meV/atom.

S19, with 20 atoms in the cell that was calculated:
Pnma; a 8.548, b 5.557, c 5.607, α 90.0, β 90.0, γ 90.0
Ni 4a 0.000 0.500 0.000
H 4c 0.588 0.250 0.166
H 4c 0.101 0.750 0.661
Br 4c 0.817 0.750 0.191
N 4c 0.508 0.750 0.727
Ni has 4 Br/N at 1.88–2.35 Å; H has 1 N at 1.02 Å.
Volume 13.32 Å³/atom. Energy +11.2 meV/atom.

S20, with 60 atoms in the cell that was calculated:
P1; a 4.576, b 5.235, c 34.628, α 87.2, β 86.9, γ 82.9
Ni 0.486 0.575 0.250
Ni 0.563 0.474 0.084
Ni 0.525 0.524 0.167
Ni 0.495 0.504 0.000
Ni 0.358 0.508 0.584
Ni 0.610 0.516 0.418
Ni 0.577 0.578 0.501
Ni 0.549 0.544 0.334
Ni 0.428 0.534 0.917
Ni 0.508 0.438 0.750
Ni 0.468 0.486 0.833
Ni 0.339 0.408 0.668
H 0.580 0.867 0.117
H 0.940 0.506 0.283
H 0.108 0.542 0.052
H 0.469 0.181 0.217
H 0.254 0.813 0.048
H 0.810 0.243 0.215
H 0.794 0.235 0.287
H 0.240 0.805 0.119
H 0.619 0.915 0.450
H 0.315 0.096 0.617
H 0.158 0.580 0.385
H 0.653 0.190 0.545
H 0.301 0.853 0.381
H 0.852 0.407 0.557
H 0.655 0.154 0.619
H 0.282 0.844 0.453
H 0.526 0.830 0.784
H 0.883 0.465 0.949
H 0.033 0.564 0.724
H 0.409 0.142 0.883
H 0.251 0.779 0.710
H 0.750 0.202 0.882
H 0.736 0.194 0.953
H 0.185 0.769 0.785
Br 0.898 0.286 0.130
Br 0.345 0.895 0.296
Br 0.703 0.154 0.038
Br 0.151 0.762 0.204
Br 0.943 0.330 0.465
Br 0.993 0.670 0.631
Br 0.755 0.195 0.372
Br 0.242 0.850 0.538
Br 0.842 0.249 0.797
Br 0.288 0.854 0.962
Br 0.659 0.123 0.704
Br 0.094 0.723 0.870
N 0.302 0.619 0.047
N 0.598 0.327 0.214
N 0.746 0.430 0.287
N 0.451 0.721 0.121
N 0.352 0.658 0.381
N 0.650 0.382 0.548
N 0.443 0.239 0.621
N 0.496 0.765 0.454
N 0.243 0.586 0.714
N 0.539 0.287 0.880
N 0.688 0.389 0.954
N 0.396 0.684 0.787
Ni has 4 Br/N at 1.86–2.38 Å; H has 1 N at 1.02 Å.
Volume 13.69 Å³/atom. Energy +11.6 meV/atom.

S21, with 40 atoms in the cell that was calculated:
P1; a 3.886, b 5.614, c 23.588, α 90.6, β 91.0, γ 94.2
Ni 0.811 0.999 0.623
Ni 0.130 0.010 0.877
Ni 0.970 0.004 0.750
Ni 0.926 0.003 0.001
Ni 0.706 0.016 0.125
Ni 0.245 0.987 0.375
Ni 0.980 0.999 0.250
Ni 0.015 0.005 0.499
H 0.975 0.663 0.816
H 0.204 0.300 0.581
H 0.740 0.707 0.919
H 0.964 0.345 0.684
H 0.130 0.669 0.939
H 0.299 0.195 0.674
H 0.815 0.340 0.561
H 0.641 0.815 0.826
H 0.169 0.653 0.309
H 0.126 0.296 0.081
H 0.812 0.717 0.419
H 0.801 0.349 0.191
H 0.192 0.657 0.439
H 0.168 0.275 0.169
H 0.742 0.348 0.061
H 0.796 0.717 0.330
Br 0.316 0.282 0.805
Br 0.505 0.762 0.551
Br 0.437 0.246 0.949
Br 0.624 0.727 0.695
Br 0.498 0.240 0.302
Br 0.421 0.767 0.053
Br 0.520 0.241 0.447
Br 0.463 0.758 0.197
N 0.962 0.799 0.933
N 0.042 0.176 0.682
N 0.980 0.210 0.567
N 0.899 0.833 0.818
N 0.044 0.796 0.432
N 0.937 0.203 0.183
N 0.897 0.212 0.068
N 0.025 0.794 0.317
Ni has 4 or 6 Br/N at 1.87–2.70 Å; H has 1 N at 1.02 Å.
Volume 12.83 Å³/atom. Energy +11.6 meV/atom.

S22, with 40 atoms in the cell that was calculated:
P1; a 3.765, b 11.797, c 12.819, α 115.2, β 91.6, γ 95.7
Ni 0.204 0.923 0.996
Ni 0.101 0.563 0.481
Ni 0.923 0.673 0.992
Ni 0.503 0.810 0.477
Ni 0.512 0.347 0.489
Ni 0.128 0.149 0.976
Ni 0.118 0.090 0.483
Ni 0.350 0.391 0.964
H 0.433 0.167 0.818
H 0.000 0.501 0.637
H 0.228 0.949 0.813
H 0.014 0.317 0.613
H 0.990 0.333 0.355
H 0.229 0.864 0.160
H 0.678 0.575 0.627
H 0.027 0.193 0.806
H 0.594 0.581 0.364
H 0.796 0.071 0.105
H 0.338 0.397 0.322
H 0.835 0.896 0.140
H 0.597 0.018 0.894
H 0.384 0.288 0.653
H 0.202 0.126 0.162
H 0.232 0.606 0.312
Br 0.619 0.049 0.602
Br 0.420 0.723 0.875
Br 0.002 0.778 0.601
Br 0.839 0.441 0.850
Br 0.432 0.618 0.101
Br 0.620 0.117 0.352
Br 0.859 0.342 0.087
Br 0.008 0.853 0.362
N 0.328 0.999 0.897
N 0.042 0.853 0.096
N 0.823 0.506 0.578
N 0.372 0.626 0.388
N 0.211 0.398 0.391
N 0.233 0.275 0.580
N 0.053 0.081 0.085
N 0.235 0.211 0.866
Ni has 4 or 6 Br/N at 1.88–2.70 Å; H has 1 N at 1.01–1.02 Å.
Volume 12.78 Å³/atom. Energy +12.7 meV/atom.

S23, with 60 atoms in the cell that was calculated:
P-1; a 5.643, b 11.615, c 11.736, α 89.6, β 88.7, γ 85.7
Ni 2i 0.483 0.087 0.753
Ni 2i 0.500 0.833 0.494
Ni 2i 0.519 0.836 0.992
Ni 2i 0.484 0.424 0.757
Ni 2i 0.500 0.245 0.259
Ni 1h 0.500 0.500 0.500
Ni 1e 0.500 0.500 0.000
H 2i 0.806 0.114 0.345
H 2i 0.142 0.116 0.880
H 2i 0.742 0.089 0.169
H 2i 0.159 0.094 0.623
H 2i 0.777 0.429 0.333
H 2i 0.156 0.446 0.894
H 2i 0.781 0.428 0.149
H 2i 0.193 0.223 0.664
H 2i 0.835 0.211 0.129
H 2i 0.154 0.446 0.629
H 2i 0.230 0.240 0.842
H 2i 0.835 0.243 0.387
Br 2i 0.267 0.006 0.394
Br 2i 0.747 0.008 0.897
Br 2i 0.259 0.339 0.408
Br 2i 0.222 0.317 0.121
Br 2i 0.721 0.341 0.909
Br 2i 0.736 0.331 0.613
N 2i 0.708 0.840 0.131
N 2i 0.290 0.814 0.629
N 2i 0.714 0.851 0.361
N 2i 0.683 0.169 0.142
N 2i 0.296 0.494 0.874
N 2i 0.297 0.493 0.641
Ni has 4 or 6 Br/N at 1.87–2.78 Å; H has 1 N at 1.02 Å.
Volume 12.78 Å³/atom. Energy +12.9 meV/atom.

S24, with 20 atoms in the cell that was calculated:
P1; a 3.824, b 5.645, c 11.792, α 89.6, β 89.8, γ 90.0
Ni 0.751 0.003 0.753
Ni 0.751 0.036 0.253
Ni 0.987 0.017 0.503
Ni 0.995 0.022 0.003
H 0.182 0.292 0.340
H 0.194 0.755 0.840
H 0.187 0.292 0.165
H 0.790 0.670 0.625
H 0.803 0.370 0.124
H 0.177 0.741 0.665
H 0.812 0.671 0.882
H 0.797 0.367 0.381
Br 0.491 0.783 0.397
Br 0.499 0.258 0.897
Br 0.496 0.785 0.108
Br 0.488 0.253 0.608
N 0.955 0.224 0.138
N 0.947 0.813 0.639
N 0.960 0.819 0.868
N 0.950 0.223 0.367
Ni has 4 or 6 Br/N at 1.88–2.65 Å; H has 1 N at 1.02 Å.
Volume 12.73 Å³/atom. Energy +13.3 meV/atom.

S25, with 40 atoms in the cell that was calculated:
P21/c; a 6.169, b 11.094, c 8.119, α 90.0, β 97.8, γ 90.0
Ni 4e 0.471 0.588 0.688
Ni 4e 0.460 0.339 0.833
H 4e 0.172 0.189 0.728
H 4e 0.769 0.677 0.571
H 4e 0.325 0.016 0.554
H 4e 0.220 0.959 0.710
Br 4e 0.734 0.229 0.994
Br 4e 0.828 0.956 0.795
N 4e 0.366 0.979 0.670
N 4e 0.703 0.694 0.677
Ni has 4 Br/N at 1.86–2.39 Å; H has 1 N at 1.02 Å.
Volume 13.76 Å³/atom. Energy +13.3 meV/atom.

S26, with 20 atoms in the cell that was calculated:
P-1; a 3.766, b 5.806, c 11.769, α 84.6, β 85.8, γ 88.3
Ni 2i 0.038 0.534 0.118
Ni 2i 0.219 0.458 0.635
H 2i 0.360 0.167 0.804
H 2i 0.924 0.847 0.962
H 2i 0.439 0.292 0.994
H 2i 0.032 0.872 0.236
Br 2i 0.257 0.750 0.461
Br 2i 0.312 0.305 0.268
N 2i 0.171 0.313 0.011
N 2i 0.862 0.747 0.222
Ni has 4 or 6 Br/N at 1.88–2.66 Å; H has 1 N at 1.02 Å.
Volume 12.77 Å³/atom. Energy +13.6 meV/atom.

S27, with 20 atoms in the cell that was calculated:
P-1; a 3.955, b 5.592, c 11.780, α 91.1, β 91.7, γ 94.9
Ni 2i 0.185 0.004 0.752
Ni 1b 0.000 0.000 0.500
Ni 1a 0.000 0.000 0.000
H 2i 0.312 0.190 0.346
H 2i 0.195 0.665 0.877
H 2i 0.192 0.305 0.161
H 2i 0.010 0.657 0.630
Br 2i 0.644 0.722 0.391
Br 2i 0.507 0.238 0.897
N 2i 0.972 0.209 0.136
N 2i 0.939 0.828 0.636
Ni has 4 or 6 Br/N at 1.87–2.72 Å; H has 1 N at 1.02 Å.
Volume 12.97 Å³/atom. Energy +13.7 meV/atom.

S28, with 40 atoms in the cell that was calculated:
P1; a 3.963, b 5.592, c 23.484, α 88.7, β 88.3, γ 85.0
Ni 0.225 0.997 0.377
Ni 0.924 0.004 0.125
Ni 0.090 0.004 0.250
Ni 0.992 0.964 0.000
Ni 0.193 0.991 0.875
Ni 0.755 0.994 0.627
Ni 0.009 0.021 0.751
Ni 0.994 0.000 0.502
H 0.116 0.660 0.185
H 0.830 0.303 0.421
H 0.277 0.696 0.073
H 0.076 0.345 0.316
H 0.886 0.641 0.070
H 0.749 0.192 0.328
H 0.208 0.336 0.440
H 0.425 0.826 0.171
H 0.870 0.664 0.693
H 0.695 0.178 0.923
H 0.161 0.695 0.582
H 0.212 0.342 0.812
H 0.783 0.662 0.562
H 0.825 0.314 0.832
H 0.018 0.323 0.937
H 0.225 0.752 0.669
Br 0.766 0.291 0.196
Br 0.520 0.761 0.450
Br 0.610 0.224 0.054
Br 0.425 0.725 0.305
Br 0.509 0.260 0.698
Br 0.360 0.701 0.946
Br 0.470 0.234 0.554
Br 0.520 0.772 0.802
N 0.040 0.778 0.069
N 0.004 0.174 0.319
N 0.045 0.209 0.434
N 0.173 0.834 0.182
N 0.944 0.790 0.569
N 0.041 0.217 0.819
N 0.944 0.154 0.933
N 0.991 0.815 0.684
Ni has 4 or 6 Br/N at 1.87–2.74 Å; H has 1 N at 1.02 Å.
Volume 12.95 Å³/atom. Energy +13.8 meV/atom.

S29, with 20 atoms in the cell that was calculated:
P1; a 3.962, b 5.592, c 11.849, α 90.1, β 95.0, γ 95.4
Ni 0.145 0.980 0.246
Ni 0.420 0.025 0.754
Ni 0.280 0.004 0.500
Ni 0.285 0.001 0.000
H 0.162 0.681 0.638
H 0.508 0.297 0.164
H 0.062 0.706 0.837
H 0.395 0.327 0.362
H 0.456 0.674 0.874
H 0.661 0.122 0.356
H 0.115 0.330 0.125
H 0.900 0.888 0.645
Br 0.548 0.317 0.615
Br 0.791 0.758 0.101
Br 0.779 0.246 0.899
Br 0.012 0.690 0.386
N 0.287 0.801 0.863
N 0.412 0.146 0.364
N 0.283 0.203 0.137
N 0.148 0.862 0.636
Ni has 4 or 6 Br/N at 1.87–2.73 Å; H has 1 N at 1.02 Å.
Volume 13.02 Å³/atom. Energy +13.9 meV/atom.

S30, with 40 atoms in the cell that was calculated:
P1; a 3.710, b 11.857, c 12.769, α 113.9, β 93.4, γ 95.3
Ni 0.192 0.330 0.008
Ni 0.284 0.698 0.517
Ni 0.945 0.571 0.005
Ni 0.336 0.457 0.524
Ni 0.451 0.929 0.506
Ni 0.258 0.092 0.008
Ni 0.733 0.169 0.495
Ni 0.511 0.851 0.015
H 0.774 0.079 0.128
H 0.230 0.741 0.331
H 0.328 0.286 0.183
H 0.371 0.982 0.337
H 0.362 0.893 0.693
H 0.694 0.343 0.881
H 0.634 0.729 0.377
H 0.405 0.052 0.178
H 0.544 0.678 0.688
H 0.744 0.146 0.909
H 0.748 0.862 0.641
H 0.072 0.378 0.839
H 0.688 0.281 0.117
H 0.766 0.942 0.351
H 0.084 0.137 0.834
H 0.114 0.637 0.676
Br 0.222 0.224 0.381
Br 0.461 0.537 0.130
Br 0.868 0.506 0.400
Br 0.016 0.809 0.135
Br 0.442 0.620 0.891
Br 0.262 0.130 0.624
Br 0.000 0.883 0.885
Br 0.831 0.396 0.629
N 0.412 0.260 0.103
N 0.946 0.391 0.911
N 0.395 0.760 0.404
N 0.327 0.633 0.629
N 0.479 0.861 0.618
N 0.577 0.992 0.397
N 0.021 0.162 0.916
N 0.519 0.031 0.103
Ni has 4 or 6 Br/N at 1.87–2.77 Å; H has 1 N at 1.02 Å.
Volume 12.72 Å³/atom. Energy +14.0 meV/atom.

S31, with 60 atoms in the cell that was calculated:
P1; a 4.221, b 5.494, c 34.737, α 92.3, β 92.1, γ 96.9
Ni 0.310 0.558 0.750
Ni 0.341 0.472 0.916
Ni 0.326 0.515 0.833
Ni 0.471 0.506 0.999
Ni 0.176 0.470 0.415
Ni 0.036 0.488 0.582
Ni 0.019 0.529 0.499
Ni 0.174 0.523 0.666
Ni 0.602 0.539 0.083
Ni 0.612 0.457 0.250
Ni 0.619 0.493 0.166
Ni 0.934 0.424 0.333
H 0.260 0.840 0.881
H 0.800 0.450 0.717
H 0.849 0.577 0.949
H 0.393 0.190 0.784
H 0.656 0.817 0.953
H 0.018 0.226 0.784
H 0.996 0.211 0.713
H 0.635 0.803 0.881
H 0.950 0.855 0.548
H 0.813 0.122 0.387
H 0.546 0.595 0.614
H 0.990 0.151 0.457
H 0.351 0.834 0.619
H 0.699 0.307 0.446
H 0.170 0.112 0.372
H 0.326 0.821 0.547
H 0.564 0.823 0.215
H 0.093 0.436 0.050
H 0.123 0.662 0.275
H 0.682 0.170 0.117
H 0.837 0.792 0.294
H 0.308 0.207 0.118
H 0.286 0.195 0.046
H 0.933 0.773 0.215
Br 0.968 0.266 0.869
Br 0.398 0.863 0.704
Br 0.251 0.165 0.961
Br 0.683 0.764 0.796
Br 0.661 0.280 0.535
Br 0.486 0.670 0.366
Br 0.950 0.182 0.628
Br 0.363 0.782 0.462
Br 0.257 0.247 0.202
Br 0.691 0.847 0.038
Br 0.452 0.163 0.297
Br 0.976 0.744 0.130
N 0.630 0.631 0.953
N 0.240 0.320 0.786
N 0.020 0.398 0.712
N 0.412 0.709 0.879
N 0.327 0.648 0.619
N 0.937 0.325 0.454
N 0.006 0.230 0.377
N 0.104 0.725 0.545
N 0.908 0.624 0.287
N 0.531 0.301 0.120
N 0.313 0.381 0.046
N 0.707 0.686 0.213
Ni has 4 or 5 Br/N at 1.87–2.75 Å; H has 1 N at 1.02 Å.
Volume 13.31 Å³/atom. Energy +14.1 meV/atom.

S53, with 20 atoms in the cell that was calculated:
I4/mmm; a 8.092, b 8.092, c 7.590, α 90.0, β 90.0, γ 90.0
Ni 8j 0.500 0.766 0.000
H 16m 0.704 0.704 0.395
Br 4d 0.000 0.500 0.750
Br 4e 0.500 0.500 0.230
N 8h 0.259 0.741 0.000
Ni has 6 Br/N at 1.96–2.78 Å; H has 1 N at 1.02 Å.
Volume 12.42 Å³/atom. Energy +16.3 meV/atom.
By those neighbours, the Ni polyhedra share corners, edges and faces with one another and form a three-dimensional network; the H polyhedra share corners with one another and form isolated groups. All the bonds between cations and anions together form a three-dimensional network.

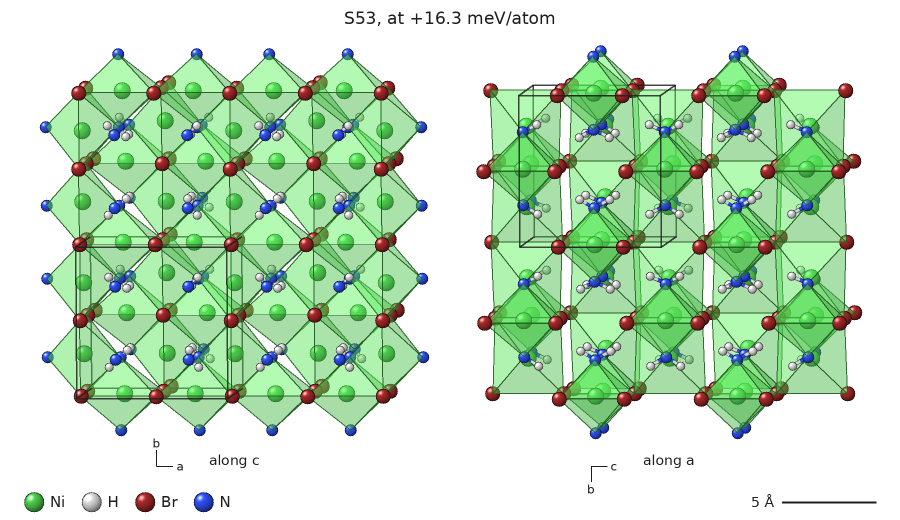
S53, at +16.3 meV/atom, seen along c (left) and along a (right), with its conventional cell outlined. Polyhedra are drawn round Ni.

S87, with 10 atoms in the cell that was calculated:
Pmma; a 5.878, b 3.754, c 5.794, α 90.0, β 90.0, γ 90.0
Ni 2c 0.000 0.000 0.500
H 4k 0.250 0.213 0.831
Br 2f 0.250 0.500 0.279
N 2e 0.250 0.000 0.723
Ni has 6 Br/N at 1.96–2.71 Å; H has 1 N at 1.02 Å.
Volume 12.79 Å³/atom. Energy +19.0 meV/atom.
By those neighbours, the Ni polyhedra share corners, edges and faces with one another and form sheets; the H polyhedra share corners with one another and form isolated groups. All the bonds between cations and anions together form sheets.

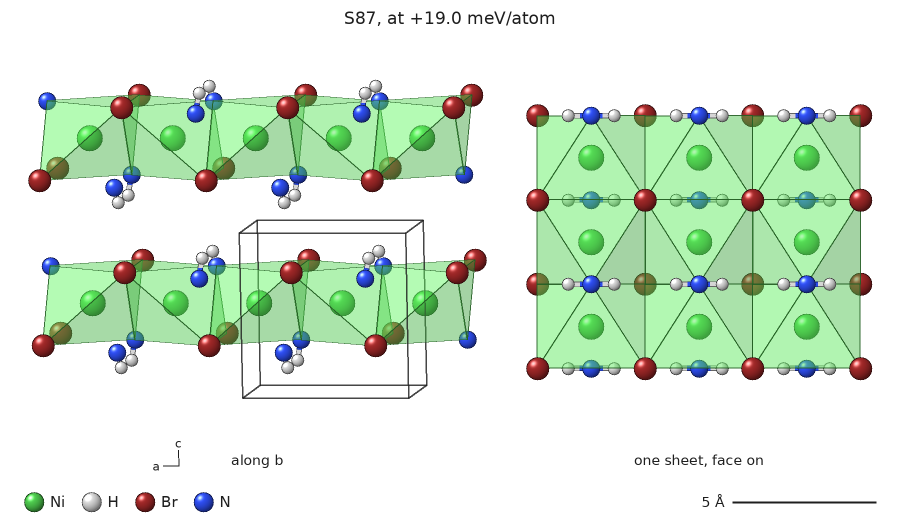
S87, at +19.0 meV/atom, seen along b (left) and as one sheet, face on (right), with its conventional cell outlined. Polyhedra are drawn round Ni.

S142, with 20 atoms in the cell that was calculated:
C2221; a 8.132, b 11.047, c 5.542, α 90.0, β 90.0, γ 90.0
Ni 4b 0.500 0.362 0.250
Ni 4a 0.713 0.000 0.500
H 8c 0.706 0.885 0.110
H 8c 0.711 0.211 0.672
Br 4b 0.500 0.392 0.750
Br 4b 0.500 0.119 0.250
N 8c 0.760 0.131 0.728
Ni has 4 or 6 Br/N at 1.96–2.79 Å; H has 1 N at 1.02 Å.
Volume 12.45 Å³/atom. Energy +21.5 meV/atom.
By those neighbours, the Ni polyhedra share corners and edges with one another and form a three-dimensional network; the H polyhedra share corners with one another and form isolated groups. All the bonds between cations and anions together form a three-dimensional network.

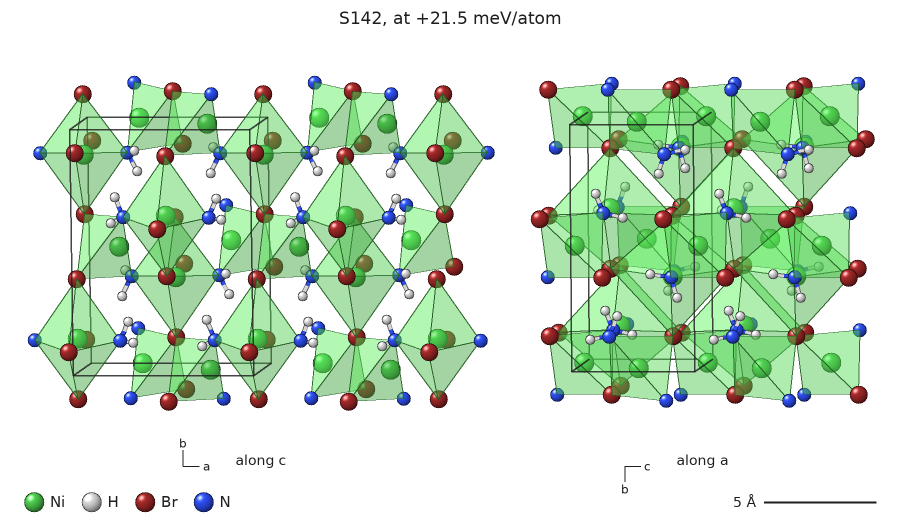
S142, at +21.5 meV/atom, seen along c (left) and along a (right), with its conventional cell outlined. Polyhedra are drawn round Ni.

The lowest state's formation energy from the elements is -0.336 eV per atom. It lies at +112.7 meV/atom against the lowest mixture of the competing phases that were tried. At 0 K in this potential, NiH2BrN is unstable against decomposition into NiBr2, NiH6Br2N2, Ni and N2. In this potential, at 100, 200, 300 and 450 K NiH2BrN is unstable, and would split into Ni, NiBr2, NiH6Br2N2 and N2 gas; at 600 and 750 K it is unstable, and would split into Ni, NiBr2, H2 gas and N2 gas; at 900 K it is unstable, and would split into Ni, H2 gas, HBr gas and N2 gas.
